# The orderings of KRbAgSn3F9 on framework F1

The nominal charges in KRbAgSn3F9 are K +1, Rb +1, Ag +1, Sn +2 and F -1. This lists ways in which its elements can be arranged on one framework, each relaxed, atoms and cell together. These energies come from a learned interatomic potential, not from DFT, and are for static structures at zero pressure.

Framework F1 was taken from state S1. In its cell of 30 atoms, K, Rb and Ag share sites, which gives 90 arrangements. With the shared sites taken as alike it has space group P1, and 1 symmetry operations map the cell on itself. Symmetry leaves 90 distinct ones, and all were relaxed. In 76 the atoms left the framework as they relaxed. Most random orderings don't keep this framework.

The mean cell, in Å and degrees: a 7.440, b 7.441, c 11.209, α 71.8, β 84.0, γ 68.4
Its other atoms, in fractional coordinates:
Sn 0.215 0.779 0.799
Sn 0.657 0.620 0.042
Sn 0.158 0.393 0.560
Sn 0.636 0.195 0.810
Sn 0.137 0.132 0.050
Sn 0.674 0.870 0.567
F 0.392 0.461 0.825
F 0.893 0.647 0.499
F 0.109 0.756 0.652
F 0.062 0.311 0.434
F 0.259 0.578 0.428
F 0.740 0.710 0.170
F 0.915 0.369 0.110
F 0.076 0.651 0.937
F 0.547 0.440 0.173
F 0.941 0.031 0.784
F 0.430 0.182 0.523
F 0.695 0.402 0.670
F 0.524 0.850 0.437
F 0.787 0.046 0.435
F 0.282 0.160 0.178
F 0.364 0.839 0.086
F 0.733 0.227 0.957
F 0.017 0.967 0.183
The shared sites:
1 0.179 0.236 0.805
2 0.147 0.558 0.196
3 0.658 0.459 0.408
4 0.539 0.874 0.804
5 0.650 0.054 0.214
6 0.155 0.958 0.402

Each line gives the elements on the shared sites in that order, the space group before relaxing if it isn't P1, the number of arrangements that symmetry makes the same as this one, the relaxed volume in Å³/atom, and the energy in meV per atom above the lowest state of KRbAgSn3F9 that the search found. 

Rb Ag Rb K Ag K, ×1, 21.21, +113.8, left the framework
Rb K K Ag Rb Ag, ×1, 18.38, +44.8, left the framework
K Ag K Rb Ag Rb, ×1, 21.33, +114.8, left the framework
K Ag Rb K Rb Ag, ×1, 20.82, +106.4, left the framework
Ag Rb K K Ag Rb, ×1, 19.28, +68.1
Rb Rb K K Ag Ag, ×1, 20.94, +107.6, left the framework
K Ag Rb Rb K Ag, ×1, 20.96, +108.0, left the framework
Ag Ag K Rb Rb K, ×1, 19.37, +74.2, left the framework
Ag K K Ag Rb Rb, ×1, 18.31, +0.1
Rb K Ag K Ag Rb, ×1, 20.91, +107.6, left the framework
Ag Rb Rb K K Ag, ×1, 19.21, +68.3, left the framework
Rb Rb K Ag K Ag, ×1, 18.32, +43.8, left the framework
Rb Ag Ag Rb K K, ×1, 21.00, +107.9, left the framework
Ag K Rb Rb K Ag, ×1, 19.22, +71.8, left the framework
Rb K Ag Ag K Rb, ×1, 18.42, +44.1, left the framework
K Ag K Ag Rb Rb, ×1, 18.33, +40.1, left the framework
Rb K K Rb Ag Ag, ×1, 20.99, +108.0, left the framework
Ag K K Rb Ag Rb, ×1, 19.25, +76.4, left the framework
Rb Ag Rb Ag K K, ×1, 18.40, +44.8, left the framework
Ag K Rb K Rb Ag, ×1, 19.22, +69.4, left the framework
Rb Ag Ag K Rb K, ×1, 20.91, +107.6, left the framework
Ag Rb K Ag K Rb, ×1, 18.31, +0.7
K Rb Ag Rb K Ag, ×1, 21.12, +113.1, left the framework
Rb K Ag Ag Rb K, ×1, 18.34, +43.6, left the framework
K Rb K Ag Ag Rb, ×1, 18.49, +42.9, left the framework
K Rb Rb Ag K Ag, ×1, 18.33, +40.1, left the framework
Ag Rb K Ag Rb K, ×1, 18.32, +3.0
Rb Ag Ag K K Rb, ×1, 20.93, +107.6, left the framework
Rb Rb Ag K Ag K, ×1, 20.92, +107.6, left the framework
K Rb Ag K Rb Ag, ×1, 21.23, +117.0, left the framework
K K Rb Rb Ag Ag, ×1, 20.95, +108.0, left the framework
Ag Ag K K Rb Rb, ×1, 19.00, +69.8
K Rb Rb K Ag Ag, ×1, 20.87, +106.5, left the framework
K K Ag Rb Rb Ag, ×1, 21.22, +113.5
Rb Rb Ag Ag K K, ×1, 18.48, +44.8, left the framework
Rb Ag K Rb K Ag, ×1, 21.03, +108.0, left the framework
Rb K Ag Rb Ag K, ×1, 21.04, +108.0, left the framework
K K Rb Ag Rb Ag, ×1, 18.42, +41.2, left the framework
Ag Ag K Rb K Rb, ×1, 18.98, +73.6, left the framework
Ag Rb K Rb Ag K, ×1, 19.34, +71.4, left the framework
Rb K Rb Ag Ag K, ×1, 18.36, +43.6, left the framework
Rb Ag K K Rb Ag, ×1, 20.93, +107.7, left the framework
Ag K K Rb Rb Ag, ×1, 19.45, +75.2, left the framework
K Ag Ag K Rb Rb, ×1, 20.83, +106.4, left the framework
Ag K Rb K Ag Rb, ×1, 19.37, +72.2
Rb Rb Ag K K Ag, ×1, 21.11, +113.2
K Rb Rb Ag Ag K, ×1, 18.31, +41.4, left the framework
K Ag Rb Ag K Rb, ×1, 18.39, +45.0, left the framework
Rb Ag K Ag Rb K, ×1, 18.33, +42.1, left the framework
Ag Rb Ag K K Rb, ×1, 19.21, +68.2
Rb K Rb K Ag Ag, ×1, 20.90, +107.6, left the framework
K Rb Ag Rb Ag K, ×1, 20.95, +107.6, left the framework
K Ag Ag Rb K Rb, ×1, 20.91, +107.6, left the framework
Ag Rb K Rb K Ag, ×1, 19.31, +73.4, left the framework
Rb K Rb Ag K Ag, ×1, 18.33, +42.1, left the framework
Ag K Ag Rb K Rb, ×1, 19.09, +70.0, left the framework
Rb K Ag K Rb Ag, ×1, 21.23, +114.0, left the framework
Ag Ag Rb K Rb K, ×1, 19.02, +69.3
Ag K Ag K Rb Rb, ×1, 19.04, +66.4, left the framework
Rb K K Ag Ag Rb, ×1, 18.47, +44.8, left the framework
K Rb Ag Ag Rb K, ×1, 18.44, +45.2, left the framework
K Ag K Rb Rb Ag, ×1, 20.95, +108.0, left the framework
Ag Ag Rb Rb K K, ×1, 19.13, +72.9, left the framework
Rb K Ag Rb K Ag, ×1, 21.19, +112.7
Ag K Rb Ag K Rb, ×1, 18.32, +3.0
Rb Ag K Rb Ag K, ×1, 21.24, +113.2, left the framework
K Ag Rb K Ag Rb, ×1, 21.19, +117.2, left the framework
Ag Rb K K Rb Ag, ×1, 19.32, +71.6, left the framework
Ag Ag Rb K K Rb, ×1, 19.31, +72.2, left the framework
Ag Rb Rb K Ag K, ×1, 19.29, +66.3, left the framework
Ag K Ag Rb Rb K, ×1, 19.60, +73.7, left the framework
K K Rb Ag Ag Rb, ×1, 18.46, +45.2, left the framework
K Ag Rb Rb Ag K, ×1, 21.27, +114.5, left the framework
Rb Ag K K Ag Rb, ×1, 21.20, +113.6, left the framework
Ag K Rb Ag Rb K, ×1, 18.28, +0.4
K K Ag Rb Ag Rb, ×1, 20.93, +107.7, left the framework
K Rb K Rb Ag Ag, ×1, 20.90, +107.6, left the framework
K Rb Ag Ag K Rb, ×1, 18.50, +42.9, left the framework
Rb Ag Rb K K Ag, ×1, 20.93, +107.7, left the framework
K Ag Rb Ag Rb K, ×1, 18.43, +41.2, left the framework
Ag Rb Ag Rb K K, ×1, 19.15, +72.5, left the framework
K Rb Ag K Ag Rb, ×1, 20.86, +106.5, left the framework
K Rb K Ag Rb Ag, ×1, 18.38, +45.0, left the framework
K Ag Ag Rb Rb K, ×1, 20.95, +108.0, left the framework
Ag Rb Rb Ag K K, ×1, 18.28, 0.0
Ag Rb Ag K Rb K, ×1, 19.43, +70.1, left the framework
Rb Ag K Ag K Rb, ×1, 18.34, +43.8, left the framework
Rb Rb K Ag Ag K, ×1, 18.39, +44.1, left the framework
K K Ag Ag Rb Rb, ×1, 18.32, +41.4, left the framework
Ag K Rb Rb Ag K, ×1, 19.41, +70.9, left the framework

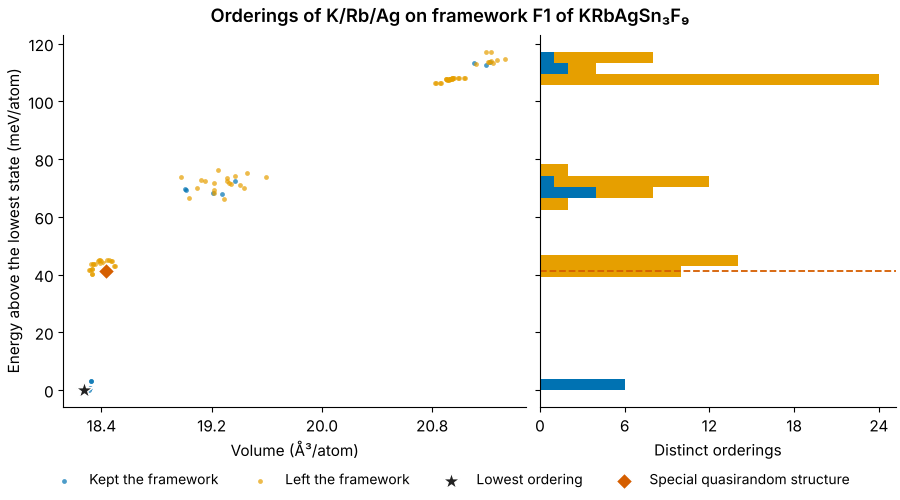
The 90 distinct orderings of K/Rb/Ag in the 30-atom cell of framework F1 lie from 0.0 to +117.2 meV/atom once relaxed. The special quasirandom structure lies at +41.1. The mean over all arrangements is +74.5. In 76 the atoms left the framework.
